# The orderings of Lu9Nb2Tl on framework F1

Lu9Nb2Tl is treated as an alloy, with no charges. This lists ways in which its elements can be arranged on one framework, each relaxed, atoms and cell together. These energies come from a learned interatomic potential, not from DFT, and are for static structures at zero pressure.

Framework F1 was taken from state S2. In its cell of 48 atoms, Lu and Tl share sites, which gives 91390 arrangements. With the shared sites taken as alike it has space group P4/nmm, and 16 symmetry operations map the cell on itself. 3891 distinct ones were relaxed. A lattice cluster expansion proposed most of them, by importance sampling, but every energy is the potential's own. In 26 the atoms left the framework as they relaxed.

The mean cell, in Å and degrees: a 3.443, b 3.443, c 107.249, α 90.0, β 90.0, γ 90.0
Its other atoms, in fractional coordinates:
Nb 0.001 0.000 0.889
Nb 0.501 0.501 0.818
Nb 0.501 0.500 0.876
Nb 0.501 0.501 0.846
Nb 0.001 0.001 0.861
Nb 0.001 0.001 0.831
Nb 0.000 0.999 0.360
Nb 0.499 0.499 0.348
The shared sites:
1 0.500 0.500 0.953
2 0.001 0.001 0.666
3 0.000 0.000 0.931
4 0.001 0.001 0.800
5 0.500 0.500 0.908
6 0.000 0.000 0.975
7 0.001 0.001 0.755
8 0.501 0.501 0.688
9 0.501 0.501 0.600
10 0.000 0.001 0.533
11 0.501 0.501 0.733
12 0.501 0.501 0.644
13 0.001 0.001 0.578
14 0.500 0.500 0.511
15 0.001 0.001 0.710
16 0.001 0.001 0.622
17 0.501 0.501 0.555
18 0.501 0.501 0.777
19 0.500 0.500 0.467
20 0.000 0.999 0.400
21 0.999 0.999 0.153
22 0.999 0.999 0.330
23 0.000 0.000 0.444
24 0.500 0.499 0.378
25 0.499 0.499 0.221
26 0.499 0.499 0.308
27 0.500 0.499 0.422
28 0.000 0.000 0.489
29 0.499 0.499 0.264
30 0.499 0.499 0.176
31 0.499 0.499 0.086
32 0.000 0.000 0.020
33 0.999 0.999 0.242
34 0.499 0.499 0.131
35 0.999 0.000 0.064
36 0.500 0.500 0.998
37 0.999 0.999 0.199
38 0.999 0.000 0.109
39 0.500 0.500 0.042
40 0.999 0.999 0.286

Each line gives the elements on the shared sites in that order, the space group before relaxing if it isn't P1, the number of arrangements that symmetry makes the same as this one, the relaxed volume in Å³/atom, and the energy in meV per atom above the lowest state of Lu9Nb2Tl that the search found. These are the 100 lowest of the 3891, in no order.

Lu Lu Lu Lu Lu Lu Lu Lu Lu Lu Lu Lu Lu Lu Lu Lu Lu Lu Tl Tl Lu Lu Lu Lu Lu Tl Lu Lu Lu Lu Lu Lu Lu Tl Lu Lu Lu Lu Lu Lu, P4mm, ×2, 26.41, +2.2
Lu Lu Tl Lu Lu Lu Lu Lu Lu Lu Tl Lu Lu Lu Lu Lu Lu Lu Lu Tl Lu Lu Lu Lu Lu Tl Lu Lu Lu Lu Lu Lu Lu Lu Lu Lu Lu Lu Lu Lu, P4mm, ×2, 26.41, +1.2
Lu Lu Lu Lu Lu Lu Lu Lu Lu Lu Lu Lu Lu Lu Lu Tl Lu Lu Tl Tl Lu Lu Lu Lu Lu Tl Lu Lu Lu Lu Lu Lu Lu Lu Lu Lu Lu Lu Lu Lu, P4mm, ×2, 26.41, +2.2
Lu Lu Tl Lu Lu Lu Lu Lu Lu Lu Lu Lu Lu Lu Lu Lu Lu Tl Lu Lu Lu Lu Lu Lu Lu Tl Lu Lu Lu Lu Lu Lu Lu Lu Lu Tl Lu Lu Lu Lu, P4mm, ×2, 26.41, +1.3
Lu Lu Tl Lu Lu Lu Lu Lu Lu Lu Lu Lu Lu Lu Lu Lu Lu Tl Lu Tl Lu Lu Lu Lu Lu Lu Lu Lu Lu Lu Lu Lu Lu Lu Lu Lu Lu Lu Tl Lu, P4mm, ×2, 26.41, +1.3
Lu Lu Lu Lu Lu Lu Lu Lu Lu Tl Lu Lu Lu Lu Lu Lu Lu Lu Lu Tl Lu Lu Lu Lu Lu Tl Lu Lu Lu Lu Lu Lu Lu Lu Lu Lu Tl Lu Lu Lu, P4mm, ×2, 26.42, +2.2
Lu Lu Tl Lu Lu Lu Lu Lu Lu Lu Lu Lu Lu Lu Lu Lu Lu Tl Tl Tl Lu Lu Lu Lu Lu Lu Lu Lu Lu Lu Lu Lu Lu Lu Lu Lu Lu Lu Lu Lu, P4mm, ×2, 26.41, +1.3
Lu Lu Lu Lu Lu Lu Lu Lu Lu Lu Lu Lu Lu Lu Lu Lu Lu Lu Tl Tl Lu Lu Lu Lu Tl Tl Lu Lu Lu Lu Lu Lu Lu Lu Lu Lu Lu Lu Lu Lu, P4mm, ×2, 26.41, +2.1
Lu Lu Tl Lu Lu Lu Lu Tl Lu Lu Lu Lu Lu Lu Lu Lu Lu Lu Lu Tl Lu Lu Lu Lu Lu Tl Lu Lu Lu Lu Lu Lu Lu Lu Lu Lu Lu Lu Lu Lu, P4mm, ×2, 26.41, +1.2
Lu Lu Lu Lu Lu Lu Lu Lu Lu Lu Lu Tl Lu Lu Lu Lu Lu Lu Lu Tl Lu Lu Lu Lu Lu Tl Lu Tl Lu Lu Lu Lu Lu Lu Lu Lu Lu Lu Lu Lu, P4mm, ×2, 26.42, +2.2
Lu Lu Tl Lu Lu Lu Lu Tl Lu Lu Lu Lu Lu Lu Lu Lu Lu Tl Lu Lu Lu Lu Lu Lu Lu Tl Lu Lu Lu Lu Lu Lu Lu Lu Lu Lu Lu Lu Lu Lu, P4mm, ×2, 26.41, +1.3
Lu Lu Lu Lu Lu Lu Lu Lu Lu Tl Lu Lu Lu Lu Lu Lu Lu Lu Lu Tl Lu Lu Lu Lu Tl Tl Lu Lu Lu Lu Lu Lu Lu Lu Lu Lu Lu Lu Lu Lu, P4mm, ×2, 26.42, +2.1
Lu Lu Tl Lu Lu Lu Lu Lu Lu Tl Lu Lu Lu Lu Lu Lu Lu Tl Lu Tl Lu Lu Lu Lu Lu Lu Lu Lu Lu Lu Lu Lu Lu Lu Lu Lu Lu Lu Lu Lu, P4mm, ×2, 26.42, +1.3
Lu Lu Lu Lu Lu Lu Lu Lu Lu Lu Lu Lu Lu Tl Lu Lu Lu Lu Lu Tl Lu Lu Lu Lu Lu Tl Lu Lu Lu Lu Lu Lu Tl Lu Lu Lu Lu Lu Lu Lu, P4mm, ×2, 26.41, +2.2
Lu Lu Lu Lu Lu Lu Lu Lu Lu Lu Lu Lu Lu Tl Lu Lu Lu Lu Lu Tl Lu Lu Lu Lu Lu Tl Lu Lu Lu Lu Lu Lu Lu Lu Tl Lu Lu Lu Lu Lu, P4mm, ×2, 26.41, +2.2
Lu Lu Lu Lu Lu Lu Lu Tl Lu Lu Lu Lu Lu Lu Lu Lu Lu Tl Lu Tl Lu Lu Lu Lu Lu Tl Lu Lu Lu Lu Lu Lu Lu Lu Lu Lu Lu Lu Lu Lu, P4mm, ×2, 26.40, +1.1
Lu Lu Lu Lu Lu Lu Lu Lu Lu Lu Lu Lu Lu Lu Lu Lu Lu Lu Lu Tl Lu Lu Lu Lu Tl Tl Lu Lu Lu Lu Lu Lu Lu Lu Lu Lu Lu Tl Lu Lu, P4mm, ×2, 26.41, +2.2
Lu Lu Tl Lu Lu Lu Lu Lu Lu Lu Lu Lu Lu Lu Lu Lu Lu Tl Lu Lu Lu Lu Lu Lu Lu Tl Lu Lu Lu Lu Lu Lu Lu Lu Lu Lu Lu Lu Tl Lu, P4mm, ×2, 26.42, +1.3
Lu Lu Tl Lu Lu Lu Lu Lu Lu Lu Lu Lu Lu Lu Lu Lu Lu Tl Lu Tl Lu Lu Lu Lu Lu Lu Lu Lu Lu Lu Lu Lu Lu Lu Lu Tl Lu Lu Lu Lu, P4mm, ×2, 26.40, +1.3
Lu Lu Tl Lu Lu Lu Lu Lu Lu Lu Lu Lu Lu Lu Lu Lu Lu Lu Lu Tl Lu Lu Lu Lu Lu Tl Lu Lu Lu Lu Lu Lu Lu Lu Lu Lu Lu Lu Tl Lu, P4mm, ×2, 26.40, +1.1
Lu Lu Lu Lu Lu Lu Lu Lu Lu Tl Lu Lu Lu Lu Lu Lu Lu Tl Lu Tl Lu Lu Lu Lu Lu Tl Lu Lu Lu Lu Lu Lu Lu Lu Lu Lu Lu Lu Lu Lu, P4mm, ×2, 26.41, +1.1
Lu Lu Lu Lu Lu Lu Lu Tl Lu Lu Lu Lu Lu Lu Lu Lu Lu Lu Lu Tl Lu Lu Lu Lu Tl Tl Lu Lu Lu Lu Lu Lu Lu Lu Lu Lu Lu Lu Lu Lu, P4mm, ×2, 26.42, +2.2
Lu Lu Lu Lu Lu Lu Lu Lu Lu Lu Lu Lu Lu Lu Lu Lu Lu Tl Lu Tl Lu Lu Lu Lu Lu Tl Lu Lu Lu Lu Lu Lu Lu Lu Lu Lu Lu Tl Lu Lu, P4mm, ×2, 26.42, +1.2
Lu Lu Tl Lu Lu Lu Lu Lu Lu Lu Lu Lu Lu Lu Lu Lu Lu Tl Tl Lu Lu Lu Lu Lu Lu Tl Lu Lu Lu Lu Lu Lu Lu Lu Lu Lu Lu Lu Lu Lu, P4mm, ×2, 26.41, +1.4
Lu Lu Tl Lu Lu Lu Lu Lu Lu Lu Lu Lu Lu Lu Lu Lu Lu Tl Lu Lu Lu Lu Lu Lu Lu Tl Lu Lu Lu Lu Lu Tl Lu Lu Lu Lu Lu Lu Lu Lu, P4mm, ×2, 26.41, +1.3
Lu Lu Lu Lu Lu Lu Lu Lu Lu Lu Lu Lu Lu Lu Lu Lu Lu Tl Lu Tl Lu Lu Lu Lu Lu Tl Lu Lu Lu Lu Lu Lu Lu Lu Lu Lu Lu Lu Tl Lu, P4mm, ×2, 26.41, +1.2
Lu Lu Tl Lu Lu Lu Lu Lu Lu Tl Lu Lu Lu Lu Lu Lu Lu Lu Lu Tl Lu Lu Lu Lu Lu Tl Lu Lu Lu Lu Lu Lu Lu Lu Lu Lu Lu Lu Lu Lu, P4mm, ×2, 26.42, +1.1
Lu Lu Lu Lu Lu Lu Lu Lu Lu Lu Lu Lu Lu Lu Lu Lu Lu Tl Tl Tl Lu Lu Lu Lu Lu Tl Lu Lu Lu Lu Lu Lu Lu Lu Lu Lu Lu Lu Lu Lu, P4mm, ×2, 26.40, +1.1
Lu Lu Lu Lu Lu Lu Lu Tl Lu Lu Lu Lu Lu Lu Lu Lu Lu Lu Lu Tl Lu Lu Lu Lu Lu Tl Lu Lu Lu Lu Lu Lu Lu Lu Lu Lu Tl Lu Lu Lu, P4mm, ×2, 26.42, +2.2
Lu Lu Lu Lu Lu Lu Lu Lu Lu Lu Lu Lu Lu Tl Lu Lu Lu Tl Lu Tl Lu Lu Lu Lu Lu Tl Lu Lu Lu Lu Lu Lu Lu Lu Lu Lu Lu Lu Lu Lu, P4mm, ×2, 26.41, +1.1
Lu Lu Lu Lu Lu Lu Lu Tl Lu Lu Lu Lu Lu Lu Lu Lu Lu Lu Lu Tl Lu Lu Lu Lu Lu Tl Lu Lu Lu Tl Lu Lu Lu Lu Lu Lu Lu Lu Lu Lu, P4mm, ×2, 26.42, +2.2
Lu Lu Lu Lu Lu Lu Lu Lu Lu Lu Lu Lu Lu Lu Lu Lu Lu Tl Lu Tl Tl Lu Lu Lu Lu Tl Lu Lu Lu Lu Lu Lu Lu Lu Lu Lu Lu Lu Lu Lu, P4mm, ×2, 26.41, +1.1
Lu Lu Lu Lu Lu Lu Lu Lu Lu Lu Lu Lu Lu Lu Lu Lu Lu Lu Lu Tl Lu Lu Lu Lu Lu Tl Lu Tl Lu Lu Lu Lu Lu Lu Lu Tl Lu Lu Lu Lu, P4mm, ×2, 26.42, +2.2
Lu Lu Lu Lu Lu Lu Lu Lu Lu Lu Lu Tl Lu Lu Lu Lu Tl Lu Lu Tl Lu Lu Lu Lu Lu Tl Lu Lu Lu Lu Lu Lu Lu Lu Lu Lu Lu Lu Lu Lu, P4mm, ×2, 26.43, +2.2
Lu Lu Lu Lu Lu Lu Lu Lu Lu Lu Lu Lu Lu Lu Lu Lu Tl Lu Lu Tl Tl Lu Lu Lu Lu Tl Lu Lu Lu Lu Lu Lu Lu Lu Lu Lu Lu Lu Lu Lu, P4/nmm, ×1, 26.41, +2.2
Lu Lu Tl Lu Lu Lu Lu Lu Lu Lu Lu Lu Lu Lu Lu Lu Lu Lu Lu Tl Tl Lu Lu Lu Lu Tl Lu Lu Lu Lu Lu Lu Lu Lu Lu Lu Lu Lu Lu Lu, P4mm, ×2, 26.41, +1.1
Lu Lu Tl Lu Lu Lu Lu Lu Lu Lu Lu Tl Lu Lu Lu Lu Lu Tl Lu Lu Lu Lu Lu Lu Lu Tl Lu Lu Lu Lu Lu Lu Lu Lu Lu Lu Lu Lu Lu Lu, P4mm, ×2, 26.41, +1.3
Lu Lu Lu Lu Lu Lu Lu Tl Lu Lu Lu Lu Lu Lu Lu Lu Lu Lu Lu Tl Lu Lu Lu Lu Lu Tl Lu Tl Lu Lu Lu Lu Lu Lu Lu Lu Lu Lu Lu Lu, P4mm, ×2, 26.42, +2.2
Lu Lu Tl Lu Lu Lu Lu Lu Lu Lu Lu Tl Lu Lu Lu Lu Lu Lu Lu Tl Lu Lu Lu Lu Lu Tl Lu Lu Lu Lu Lu Lu Lu Lu Lu Lu Lu Lu Lu Lu, P4mm, ×2, 26.41, +1.2
Lu Lu Lu Lu Lu Lu Lu Lu Lu Lu Lu Lu Lu Tl Lu Lu Lu Lu Lu Tl Lu Lu Lu Lu Lu Tl Lu Lu Lu Lu Lu Lu Lu Lu Lu Lu Tl Lu Lu Lu, P4/nmm, ×1, 26.42, +2.2
Lu Lu Lu Lu Lu Lu Lu Lu Lu Lu Lu Lu Lu Lu Lu Lu Lu Lu Tl Tl Lu Lu Lu Lu Lu Tl Lu Lu Lu Tl Lu Lu Lu Lu Lu Lu Lu Lu Lu Lu, P4mm, ×2, 26.41, +2.2
Lu Lu Lu Lu Lu Lu Lu Lu Lu Lu Lu Lu Lu Lu Lu Lu Lu Lu Lu Tl Lu Lu Lu Lu Lu Tl Lu Lu Lu Tl Lu Tl Lu Lu Lu Lu Lu Lu Lu Lu, P4mm, ×2, 26.42, +2.2
Lu Lu Lu Lu Lu Lu Lu Lu Lu Lu Lu Lu Lu Lu Lu Lu Lu Lu Tl Tl Lu Lu Lu Lu Lu Tl Lu Lu Lu Lu Lu Lu Tl Lu Lu Lu Lu Lu Lu Lu, P4/nmm, ×1, 26.40, +2.2
Lu Lu Lu Lu Lu Lu Lu Lu Lu Lu Lu Lu Tl Lu Lu Lu Lu Lu Lu Tl Lu Lu Lu Lu Lu Tl Lu Lu Lu Tl Lu Lu Lu Lu Lu Lu Lu Lu Lu Lu, P4mm, ×2, 26.42, +2.2
Lu Lu Tl Lu Lu Lu Lu Lu Lu Lu Lu Lu Lu Tl Lu Lu Lu Tl Lu Tl Lu Lu Lu Lu Lu Lu Lu Lu Lu Lu Lu Lu Lu Lu Lu Lu Lu Lu Lu Lu, P4mm, ×2, 26.42, +1.3
Lu Lu Lu Lu Lu Lu Lu Lu Lu Lu Lu Lu Lu Lu Lu Lu Lu Lu Lu Tl Lu Lu Lu Lu Lu Tl Lu Tl Lu Lu Lu Lu Lu Lu Lu Lu Lu Lu Tl Lu, P4mm, ×2, 26.42, +2.2
Lu Lu Lu Lu Lu Lu Lu Lu Lu Lu Lu Lu Lu Tl Lu Tl Lu Lu Lu Tl Lu Lu Lu Lu Lu Tl Lu Lu Lu Lu Lu Lu Lu Lu Lu Lu Lu Lu Lu Lu, P4mm, ×2, 26.42, +2.2
Lu Lu Lu Lu Lu Lu Lu Lu Lu Lu Lu Tl Lu Lu Lu Lu Lu Lu Lu Tl Lu Lu Lu Lu Tl Tl Lu Lu Lu Lu Lu Lu Lu Lu Lu Lu Lu Lu Lu Lu, P4mm, ×2, 26.42, +2.2
Lu Lu Lu Lu Lu Lu Lu Lu Lu Lu Lu Lu Lu Lu Lu Lu Lu Lu Lu Tl Lu Lu Lu Lu Lu Tl Lu Tl Lu Lu Tl Lu Lu Lu Lu Lu Lu Lu Lu Lu, P4mm, ×2, 26.42, +2.2
Lu Lu Tl Lu Lu Lu Lu Lu Lu Lu Lu Lu Lu Lu Lu Lu Lu Tl Lu Tl Lu Lu Lu Lu Lu Lu Lu Lu Tl Lu Lu Lu Lu Lu Lu Lu Lu Lu Lu Lu, P4mm, ×2, 26.41, +1.4
Lu Lu Lu Lu Lu Lu Lu Lu Lu Lu Lu Lu Lu Lu Lu Lu Lu Tl Lu Tl Lu Lu Lu Lu Tl Tl Lu Lu Lu Lu Lu Lu Lu Lu Lu Lu Lu Lu Lu Lu, P4mm, ×2, 26.41, +1.0
Lu Lu Lu Lu Lu Lu Lu Lu Lu Lu Lu Lu Lu Lu Tl Lu Lu Lu Lu Tl Lu Lu Lu Lu Lu Tl Lu Tl Lu Lu Lu Lu Lu Lu Lu Lu Lu Lu Lu Lu, P4mm, ×2, 26.42, +2.2
Lu Lu Lu Lu Lu Lu Lu Lu Lu Lu Lu Lu Lu Lu Lu Lu Lu Tl Lu Tl Lu Lu Lu Lu Lu Tl Lu Lu Lu Lu Lu Lu Lu Tl Lu Lu Lu Lu Lu Lu, P4mm, ×2, 26.41, +1.2
Lu Lu Lu Lu Lu Lu Lu Lu Lu Lu Lu Lu Lu Lu Lu Tl Lu Tl Lu Tl Lu Lu Lu Lu Lu Tl Lu Lu Lu Lu Lu Lu Lu Lu Lu Lu Lu Lu Lu Lu, P4mm, ×2, 26.41, +1.1
Lu Tl Lu Lu Lu Lu Lu Lu Lu Lu Lu Lu Lu Tl Lu Lu Lu Lu Lu Tl Lu Lu Lu Lu Lu Tl Lu Lu Lu Lu Lu Lu Lu Lu Lu Lu Lu Lu Lu Lu, P4mm, ×2, 26.42, +2.2
Lu Lu Lu Lu Lu Lu Lu Lu Lu Lu Lu Lu Lu Lu Lu Lu Lu Tl Lu Tl Lu Lu Lu Lu Lu Tl Lu Lu Lu Lu Lu Lu Lu Lu Lu Lu Tl Lu Lu Lu, P4mm, ×2, 26.41, +1.1
Lu Lu Tl Lu Lu Lu Lu Lu Lu Lu Lu Lu Lu Lu Lu Lu Lu Lu Lu Tl Lu Lu Lu Lu Tl Tl Lu Lu Lu Lu Lu Lu Lu Lu Lu Lu Lu Lu Lu Lu, P4mm, ×2, 26.41, +1.1
Lu Lu Lu Lu Lu Lu Lu Lu Lu Lu Lu Lu Lu Lu Tl Lu Lu Lu Lu Tl Lu Lu Lu Lu Lu Tl Lu Lu Lu Tl Lu Lu Lu Lu Lu Lu Lu Lu Lu Lu, P4mm, ×2, 26.42, +2.2
Lu Lu Tl Lu Lu Lu Lu Lu Lu Lu Lu Lu Lu Lu Lu Lu Lu Lu Lu Tl Lu Lu Lu Lu Lu Tl Lu Lu Lu Lu Lu Lu Lu Tl Lu Lu Lu Lu Lu Lu, P4mm, ×2, 26.40, +1.1
Lu Tl Lu Lu Lu Lu Lu Lu Lu Lu Lu Lu Lu Lu Lu Lu Lu Lu Lu Tl Tl Lu Lu Lu Lu Tl Lu Lu Lu Lu Lu Lu Lu Lu Lu Lu Lu Lu Lu Lu, P4mm, ×2, 26.41, +2.2
Lu Lu Tl Lu Lu Lu Lu Lu Lu Lu Lu Lu Lu Lu Lu Tl Lu Tl Lu Lu Lu Lu Lu Lu Lu Tl Lu Lu Lu Lu Lu Lu Lu Lu Lu Lu Lu Lu Lu Lu, P4mm, ×2, 26.42, +1.3
Lu Lu Tl Lu Lu Lu Lu Lu Lu Lu Lu Lu Lu Lu Lu Lu Tl Tl Lu Tl Lu Lu Lu Lu Lu Lu Lu Lu Lu Lu Lu Lu Lu Lu Lu Lu Lu Lu Lu Lu, P4mm, ×2, 26.41, +1.3
Lu Lu Tl Lu Lu Lu Lu Lu Lu Lu Lu Lu Lu Lu Lu Lu Lu Tl Lu Lu Lu Lu Lu Lu Lu Tl Lu Lu Lu Lu Lu Lu Lu Tl Lu Lu Lu Lu Lu Lu, P4mm, ×2, 26.42, +1.3
Lu Lu Lu Lu Lu Lu Lu Lu Lu Lu Lu Lu Lu Lu Lu Lu Tl Lu Lu Tl Lu Lu Lu Lu Tl Tl Lu Lu Lu Lu Lu Lu Lu Lu Lu Lu Lu Lu Lu Lu, P4mm, ×2, 26.43, +2.2
Lu Lu Lu Lu Lu Lu Lu Lu Lu Lu Lu Lu Lu Lu Lu Lu Lu Lu Lu Tl Lu Lu Lu Lu Lu Tl Lu Lu Lu Lu Lu Tl Lu Lu Lu Lu Lu Tl Lu Lu, P4mm, ×2, 26.41, +2.2
Lu Lu Tl Lu Lu Lu Lu Lu Lu Lu Lu Lu Lu Lu Lu Lu Lu Tl Lu Tl Lu Lu Lu Lu Lu Tl Lu Lu Lu Lu Lu Lu Lu Lu Lu Lu Lu Lu Lu Lu, P4/nmm, ×1, 26.39, +0.1
Lu Lu Tl Lu Lu Lu Lu Lu Lu Lu Lu Lu Lu Lu Lu Lu Lu Tl Lu Tl Lu Lu Lu Lu Lu Lu Lu Lu Lu Lu Lu Lu Lu Lu Lu Lu Tl Lu Lu Lu, P4mm, ×2, 26.42, +1.3
Lu Lu Lu Lu Lu Lu Lu Lu Lu Tl Lu Lu Lu Lu Lu Lu Lu Lu Lu Tl Lu Lu Lu Lu Lu Tl Lu Lu Lu Lu Lu Lu Lu Lu Lu Lu Lu Lu Tl Lu, P4mm, ×2, 26.42, +2.2
Lu Lu Lu Lu Lu Lu Lu Lu Lu Lu Lu Lu Lu Lu Lu Tl Lu Lu Lu Tl Lu Lu Lu Lu Lu Tl Lu Lu Lu Lu Lu Lu Lu Lu Lu Lu Tl Lu Lu Lu, P4mm, ×2, 26.42, +2.2
Lu Lu Tl Lu Lu Lu Lu Lu Lu Lu Lu Lu Lu Lu Lu Lu Lu Tl Lu Tl Lu Lu Lu Lu Tl Lu Lu Lu Lu Lu Lu Lu Lu Lu Lu Lu Lu Lu Lu Lu, P4mm, ×2, 26.41, +1.3
Lu Lu Tl Lu Lu Lu Lu Lu Lu Lu Lu Lu Lu Lu Lu Lu Tl Tl Lu Lu Lu Lu Lu Lu Lu Tl Lu Lu Lu Lu Lu Lu Lu Lu Lu Lu Lu Lu Lu Lu, P4mm, ×2, 26.41, +1.3
Lu Lu Tl Lu Lu Lu Lu Lu Lu Lu Lu Lu Lu Lu Lu Lu Lu Tl Lu Tl Lu Lu Lu Lu Lu Lu Lu Lu Lu Lu Lu Lu Lu Tl Lu Lu Lu Lu Lu Lu, P4mm, ×2, 26.41, +1.3
Lu Lu Lu Lu Lu Lu Lu Lu Lu Lu Lu Lu Lu Lu Lu Lu Lu Lu Lu Tl Lu Lu Lu Lu Lu Tl Lu Lu Lu Tl Lu Lu Lu Lu Tl Lu Lu Lu Lu Lu, P4mm, ×2, 26.43, +2.2
Lu Lu Lu Lu Lu Lu Lu Lu Lu Lu Lu Lu Lu Tl Lu Lu Lu Lu Lu Tl Tl Lu Lu Lu Lu Tl Lu Lu Lu Lu Lu Lu Lu Lu Lu Lu Lu Lu Lu Lu, P4mm, ×2, 26.43, +2.2
Lu Lu Lu Lu Lu Lu Lu Lu Lu Lu Lu Lu Lu Lu Lu Lu Lu Lu Lu Tl Tl Lu Lu Lu Lu Tl Lu Lu Lu Lu Lu Tl Lu Lu Lu Lu Lu Lu Lu Lu, P4mm, ×2, 26.42, +2.2
Lu Lu Tl Lu Lu Lu Lu Lu Lu Lu Lu Lu Lu Lu Lu Lu Lu Tl Lu Tl Lu Lu Lu Lu Lu Lu Lu Tl Lu Lu Lu Lu Lu Lu Lu Lu Lu Lu Lu Lu, P4mm, ×2, 26.41, +1.3
Lu Lu Lu Lu Lu Lu Lu Lu Lu Lu Lu Lu Lu Lu Lu Lu Lu Lu Lu Tl Lu Lu Lu Lu Tl Tl Lu Tl Lu Lu Lu Lu Lu Lu Lu Lu Lu Lu Lu Lu, P4/nmm, ×1, 26.42, +2.1
Lu Lu Lu Lu Lu Lu Lu Lu Lu Lu Lu Lu Lu Lu Lu Lu Lu Tl Lu Tl Lu Lu Lu Lu Lu Tl Lu Lu Lu Lu Tl Lu Lu Lu Lu Lu Lu Lu Lu Lu, P4mm, ×2, 26.41, +1.2
Lu Lu Lu Lu Lu Lu Lu Lu Lu Lu Lu Lu Lu Tl Lu Lu Lu Lu Lu Tl Lu Lu Lu Lu Lu Tl Lu Lu Lu Lu Lu Lu Lu Lu Lu Lu Lu Lu Tl Lu, P4mm, ×2, 26.42, +2.2
Lu Lu Tl Lu Lu Lu Lu Lu Tl Lu Lu Lu Lu Lu Lu Lu Lu Tl Lu Lu Lu Lu Lu Lu Lu Tl Lu Lu Lu Lu Lu Lu Lu Lu Lu Lu Lu Lu Lu Lu, P4mm, ×2, 26.42, +1.3
Lu Lu Lu Lu Lu Lu Lu Lu Lu Lu Lu Lu Lu Lu Tl Lu Lu Tl Lu Tl Lu Lu Lu Lu Lu Tl Lu Lu Lu Lu Lu Lu Lu Lu Lu Lu Lu Lu Lu Lu, P4mm, ×2, 26.39, +1.1
Lu Lu Lu Lu Lu Lu Lu Lu Lu Lu Lu Lu Lu Lu Lu Tl Lu Lu Lu Tl Lu Lu Lu Lu Lu Tl Lu Lu Lu Tl Lu Lu Lu Lu Lu Lu Lu Lu Lu Lu, P4mm, ×2, 26.42, +2.2
Lu Lu Lu Lu Lu Lu Lu Lu Lu Lu Lu Lu Tl Lu Lu Lu Lu Lu Lu Tl Tl Lu Lu Lu Lu Tl Lu Lu Lu Lu Lu Lu Lu Lu Lu Lu Lu Lu Lu Lu, P4mm, ×2, 26.42, +2.2
Lu Lu Tl Lu Lu Lu Lu Lu Lu Lu Lu Lu Lu Lu Lu Lu Lu Tl Lu Lu Lu Lu Lu Lu Lu Tl Lu Lu Lu Lu Tl Lu Lu Lu Lu Lu Lu Lu Lu Lu, P4mm, ×2, 26.42, +1.3
Lu Lu Tl Lu Lu Lu Lu Lu Lu Lu Lu Lu Lu Lu Tl Lu Lu Lu Lu Tl Lu Lu Lu Lu Lu Tl Lu Lu Lu Lu Lu Lu Lu Lu Lu Lu Lu Lu Lu Lu, P4mm, ×2, 26.41, +1.2
Lu Lu Lu Lu Lu Lu Lu Lu Tl Lu Lu Lu Lu Lu Lu Lu Lu Tl Lu Tl Lu Lu Lu Lu Lu Tl Lu Lu Lu Lu Lu Lu Lu Lu Lu Lu Lu Lu Lu Lu, P4mm, ×2, 26.41, +1.1
Lu Lu Lu Lu Lu Lu Lu Lu Lu Lu Lu Lu Lu Lu Lu Lu Lu Lu Lu Tl Lu Lu Lu Lu Lu Tl Lu Lu Lu Lu Lu Lu Tl Tl Lu Lu Lu Lu Lu Lu, P4mm, ×2, 26.40, +2.2
Lu Lu Tl Lu Lu Lu Lu Lu Lu Lu Lu Lu Lu Lu Lu Lu Lu Tl Lu Tl Lu Lu Lu Lu Lu Lu Lu Lu Lu Tl Lu Lu Lu Lu Lu Lu Lu Lu Lu Lu, P4mm, ×2, 26.42, +1.3
Lu Lu Lu Lu Lu Lu Lu Lu Lu Lu Lu Lu Lu Lu Lu Lu Tl Lu Lu Tl Lu Lu Lu Lu Lu Tl Lu Lu Lu Lu Tl Lu Lu Lu Lu Lu Lu Lu Lu Lu, P4mm, ×2, 26.42, +2.2
Lu Lu Lu Lu Lu Lu Lu Lu Lu Lu Lu Lu Lu Tl Lu Lu Lu Lu Lu Tl Lu Lu Lu Lu Lu Tl Lu Lu Lu Lu Lu Lu Lu Lu Lu Lu Lu Tl Lu Lu, P4mm, ×2, 26.42, +2.2
Lu Lu Lu Lu Lu Lu Lu Lu Tl Lu Lu Lu Lu Lu Lu Lu Lu Lu Lu Tl Lu Lu Lu Lu Lu Tl Lu Lu Lu Lu Lu Lu Lu Tl Lu Lu Lu Lu Lu Lu, P4mm, ×2, 26.42, +2.2
Lu Lu Lu Lu Lu Lu Lu Lu Lu Lu Lu Lu Lu Lu Lu Lu Lu Tl Lu Tl Lu Lu Lu Lu Lu Tl Lu Lu Lu Lu Lu Lu Tl Lu Lu Lu Lu Lu Lu Lu, P4mm, ×2, 26.40, +1.1
Lu Tl Lu Lu Lu Lu Lu Lu Lu Lu Lu Lu Lu Lu Lu Lu Lu Lu Tl Tl Lu Lu Lu Lu Lu Tl Lu Lu Lu Lu Lu Lu Lu Lu Lu Lu Lu Lu Lu Lu, P4mm, ×2, 26.41, +2.2
Lu Lu Tl Lu Lu Lu Lu Lu Tl Lu Lu Lu Lu Lu Lu Lu Lu Tl Lu Tl Lu Lu Lu Lu Lu Lu Lu Lu Lu Lu Lu Lu Lu Lu Lu Lu Lu Lu Lu Lu, P4mm, ×2, 26.41, +1.3
Lu Lu Lu Lu Lu Lu Lu Lu Tl Lu Lu Lu Lu Lu Lu Lu Lu Lu Lu Tl Lu Lu Lu Lu Tl Tl Lu Lu Lu Lu Lu Lu Lu Lu Lu Lu Lu Lu Lu Lu, P4mm, ×2, 26.42, +2.2
Lu Lu Lu Lu Lu Lu Lu Lu Lu Lu Lu Lu Lu Lu Tl Lu Lu Lu Lu Tl Lu Lu Lu Lu Lu Tl Lu Lu Lu Lu Lu Lu Lu Lu Lu Lu Tl Lu Lu Lu, P4mm, ×2, 26.42, +2.2
Lu Tl Lu Lu Lu Lu Lu Lu Lu Tl Lu Lu Lu Lu Lu Lu Lu Lu Lu Tl Lu Lu Lu Lu Lu Tl Lu Lu Lu Lu Lu Lu Lu Lu Lu Lu Lu Lu Lu Lu, P4mm, ×2, 26.42, +2.2
Lu Lu Tl Lu Lu Lu Lu Lu Lu Lu Lu Lu Lu Lu Lu Lu Lu Tl Lu Lu Lu Lu Lu Lu Lu Tl Lu Lu Lu Lu Lu Lu Lu Lu Tl Lu Lu Lu Lu Lu, P4mm, ×2, 26.42, +1.3
Lu Lu Tl Lu Lu Lu Lu Lu Lu Lu Lu Lu Lu Lu Lu Lu Lu Lu Lu Tl Lu Lu Lu Lu Lu Tl Lu Lu Lu Lu Lu Lu Lu Lu Tl Lu Lu Lu Lu Lu, P4mm, ×2, 26.40, +1.1
Lu Lu Lu Lu Lu Lu Lu Lu Lu Lu Lu Lu Lu Lu Lu Lu Tl Lu Lu Tl Lu Lu Lu Lu Lu Tl Lu Lu Lu Lu Lu Lu Tl Lu Lu Lu Lu Lu Lu Lu, P4mm, ×2, 26.41, +2.2

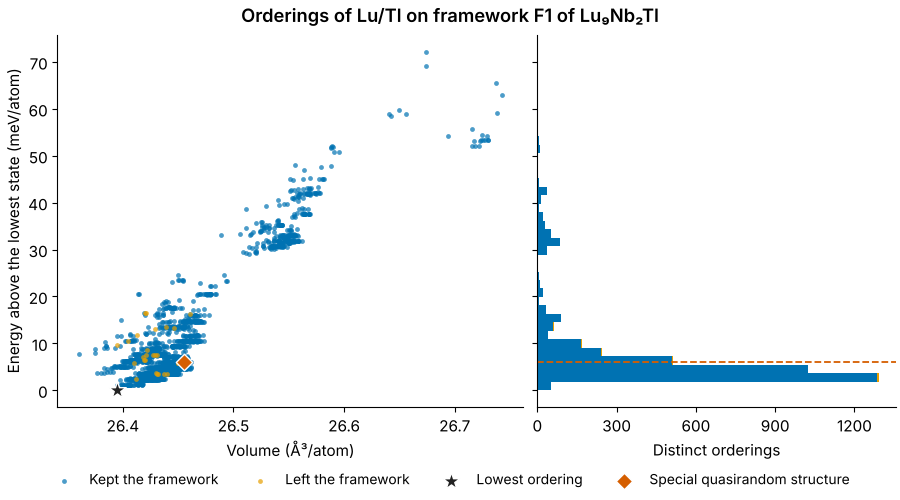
A sample of 3,891 orderings of Lu/Tl in the 48-atom cell of framework F1, weighted towards low energies, lies from +0.1 to +72.2 meV/atom once relaxed. The special quasirandom structure lies at +6.1. In 26 the atoms left the framework.
